# Powder patterns and thermal motion: RbYbAu3, polymorph S27

DFT here is VASP in r²SCAN+rVV10.

The nominal charges in RbYbAu3 are Rb +1, Yb +2 and Au -1.

The phonons here are calculated in the learned interatomic potential that was used for the structure search.

A powder pattern is how a laboratory would recognise the phase. The lines' places follow from the cell by Bragg's law, λ = 2d sin θ, and their strengths from the structure factor F = Σ f·exp(−2π² g·U·g)·exp(2πi g·r), summed over the atoms. Here g is the reciprocal vector of length 1/d, r an atom's place, U its tensor of mean square displacements, and f its scattering strength. For X-rays f starts at the atomic number and falls with sin θ/λ, and for neutrons it's a fixed length, which doesn't grow with the atomic number. Both come from standard tables for neutral, natural atoms. The wavelength is set to λ = 1.5406 Å (copper Kα₁) throughout.

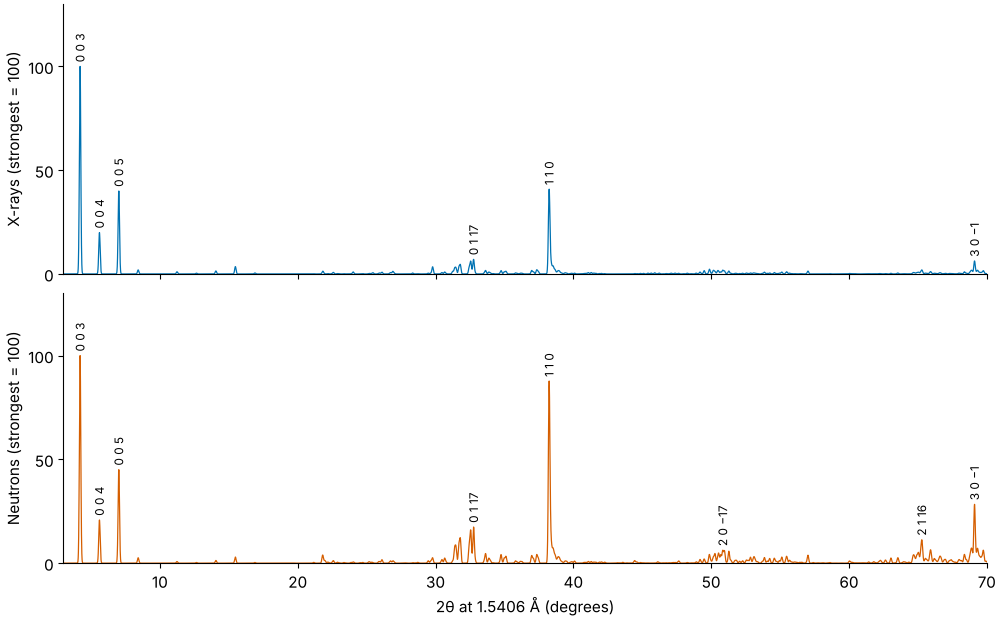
The calculated powder pattern of S27, for X-rays (top) and neutrons (bottom). Lines are given a full width of 0.12°, and some strong peaks are labelled, in the conventional cell of S27, by the reflection that adds the most at their top.

## Polymorph S27

DFT's static cell, in P1, has a = 4.698, b = 4.698 and c = 61.891 Å, with α = 90.7°, β = 90.2° and γ = 120.0°. The thermal strain comes from the learned potential's phonons in twelve strained cells. To first order it is the elastic compliance times Σ E·γ/V, where E is a mode's energy with its zero-point part, γ its Grüneisen tensor and V the volume. At 300 K that gives 0.12%, 0.13% and 1.67% along a, b and c. The cell then has a = 4.704, b = 4.705 and c = 62.937 Å, with α = 90.0°, β = 90.6° and γ = 120.0°, which is 2.0% larger in volume. The fractional coordinates are left as DFT's.

### Thermal motion

An atom of mass m has U = Σ E·e·e*/(m·ω²), averaged over the mesh's wave vectors and summed over the branches, where E is a mode's energy with its zero-point part and e the atom's part of its eigenvector. These come from the learned potential's harmonic phonons, on a mesh of 18×18×2. A finite mesh misses a little of the longest waves' motion. At 300 K the distinct sites have the following, in Å², with B = 8π²U for the mean.

| Element and Wyckoff letter | x | y | z | Least U | Middle | Greatest | Mean U | B |
| --- | --- | --- | --- | --- | --- | --- | --- | --- |
| Rb a | 0.1286 | 0.2264 | 0.8728 | 0.0208 | 0.0338 | 0.0340 | 0.0295 | 2.33 |
| Rb a | 0.6343 | 0.6896 | 0.8034 | 0.0929 | 0.0952 | 0.1050 | 0.0977 | 7.71 |
| Rb a | 0.2930 | 0.9773 | 0.4900 | 0.0243 | 0.0343 | 0.0353 | 0.0313 | 2.47 |
| Rb a | 0.3200 | 0.0219 | 0.6680 | 0.0234 | 0.0339 | 0.0350 | 0.0308 | 2.43 |
| Rb a | 0.9745 | 0.3513 | 0.7369 | 0.0935 | 0.0961 | 0.1066 | 0.0987 | 7.80 |
| Rb a | 0.2204 | 0.3457 | 0.4166 | 0.0217 | 0.0341 | 0.0343 | 0.0300 | 2.37 |
| Rb a | 0.1609 | 0.2675 | 0.0533 | 0.0147 | 0.0274 | 0.0278 | 0.0233 | 1.84 |
| Rb a | 0.1912 | 0.3050 | 0.2362 | 0.0147 | 0.0274 | 0.0278 | 0.0233 | 1.84 |
| Yb a | 0.1489 | 0.2537 | 0.9892 | 0.0110 | 0.0125 | 0.0129 | 0.0121 | 0.96 |
| Yb a | 0.1390 | 0.2414 | 0.9347 | 0.0115 | 0.0126 | 0.0129 | 0.0123 | 0.97 |
| Yb a | 0.3099 | 0.0072 | 0.6062 | 0.0125 | 0.0136 | 0.0146 | 0.0136 | 1.07 |
| Yb a | 0.3016 | 0.9933 | 0.5518 | 0.0125 | 0.0136 | 0.0147 | 0.0136 | 1.08 |
| Yb a | 0.2113 | 0.3300 | 0.3548 | 0.0115 | 0.0127 | 0.0130 | 0.0124 | 0.98 |
| Yb a | 0.2024 | 0.3174 | 0.3002 | 0.0110 | 0.0125 | 0.0129 | 0.0121 | 0.96 |
| Yb a | 0.1815 | 0.2931 | 0.1721 | 0.0102 | 0.0121 | 0.0125 | 0.0116 | 0.91 |
| Yb a | 0.1726 | 0.2815 | 0.1174 | 0.0102 | 0.0121 | 0.0125 | 0.0116 | 0.92 |
| Au a | 0.4772 | 0.9143 | 0.9617 | 0.0107 | 0.0110 | 0.0195 | 0.0137 | 1.09 |
| Au a | 0.8106 | 0.5808 | 0.9617 | 0.0107 | 0.0110 | 0.0195 | 0.0137 | 1.08 |
| Au a | 0.8195 | 0.5923 | 0.0123 | 0.0103 | 0.0106 | 0.0296 | 0.0168 | 1.33 |
| Au a | 0.4861 | 0.9257 | 0.0123 | 0.0103 | 0.0106 | 0.0296 | 0.0168 | 1.33 |
| Au a | 0.8017 | 0.5691 | 0.9111 | 0.0107 | 0.0109 | 0.0303 | 0.0173 | 1.37 |
| Au a | 0.4683 | 0.9025 | 0.9111 | 0.0107 | 0.0109 | 0.0304 | 0.0173 | 1.37 |
| Au a | 0.6388 | 0.6670 | 0.5790 | 0.0104 | 0.0115 | 0.0229 | 0.0149 | 1.18 |
| Au a | 0.9722 | 0.3335 | 0.5790 | 0.0104 | 0.0115 | 0.0229 | 0.0149 | 1.18 |
| Au a | 0.9804 | 0.3460 | 0.6297 | 0.0104 | 0.0115 | 0.0339 | 0.0186 | 1.47 |
| Au a | 0.6470 | 0.6794 | 0.6297 | 0.0104 | 0.0115 | 0.0338 | 0.0186 | 1.47 |
| Au a | 0.9647 | 0.3209 | 0.5283 | 0.0105 | 0.0116 | 0.0341 | 0.0187 | 1.48 |
| Au a | 0.6314 | 0.6544 | 0.5283 | 0.0104 | 0.0116 | 0.0341 | 0.0187 | 1.48 |
| Au a | 0.5402 | 0.9903 | 0.3278 | 0.0107 | 0.0111 | 0.0195 | 0.0137 | 1.09 |
| Au a | 0.8736 | 0.6569 | 0.3278 | 0.0107 | 0.0111 | 0.0195 | 0.0137 | 1.09 |
| Au a | 0.8818 | 0.6689 | 0.3784 | 0.0107 | 0.0110 | 0.0305 | 0.0174 | 1.37 |
| Au a | 0.5484 | 0.0024 | 0.3784 | 0.0107 | 0.0110 | 0.0305 | 0.0174 | 1.37 |
| Au a | 0.8653 | 0.6456 | 0.2772 | 0.0103 | 0.0106 | 0.0295 | 0.0168 | 1.33 |
| Au a | 0.5319 | 0.9790 | 0.2772 | 0.0103 | 0.0106 | 0.0295 | 0.0168 | 1.33 |
| Au a | 0.5104 | 0.9543 | 0.1447 | 0.0105 | 0.0109 | 0.0182 | 0.0132 | 1.04 |
| Au a | 0.8438 | 0.6208 | 0.1447 | 0.0105 | 0.0109 | 0.0182 | 0.0132 | 1.04 |
| Au a | 0.8517 | 0.6313 | 0.1952 | 0.0101 | 0.0105 | 0.0282 | 0.0162 | 1.28 |
| Au a | 0.5183 | 0.9647 | 0.1952 | 0.0101 | 0.0105 | 0.0282 | 0.0162 | 1.28 |
| Au a | 0.8354 | 0.6095 | 0.0942 | 0.0101 | 0.0105 | 0.0282 | 0.0163 | 1.28 |
| Au a | 0.5020 | 0.9430 | 0.0942 | 0.0101 | 0.0105 | 0.0282 | 0.0163 | 1.28 |

| T (K) | Mean U of Rb | Mean U of Yb | Mean U of Au |
| --- | --- | --- | --- |
| 0 | 0.0040 | 0.0014 | 0.0015 |
| 100 | 0.0156 | 0.0043 | 0.0056 |
| 200 | 0.0305 | 0.0083 | 0.0108 |
| 300 | 0.0456 | 0.0124 | 0.0161 |
| 400 | 0.0607 | 0.0165 | 0.0215 |
| 600 | 0.0909 | 0.0247 | 0.0322 |
| 900 | 0.1363 | 0.0370 | 0.0482 |

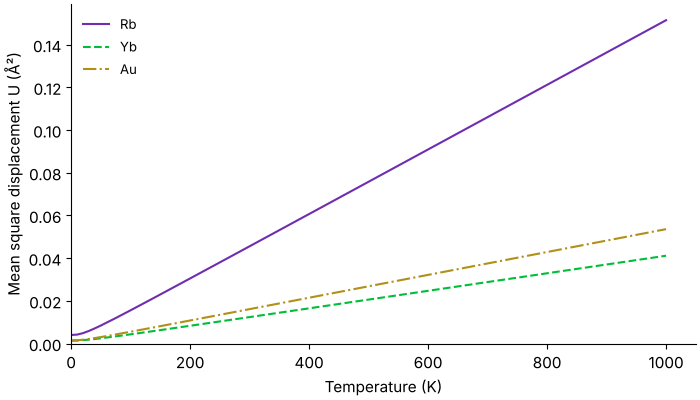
The harmonic mean square displacement along one direction in S27, averaged over directions and over each element's atoms. What remains at 0 K is zero-point motion.

### The strongest X-ray line, worked through

For 0 0 3, d = 20.9773 Å, so 2θ = 4.21° and sin θ/λ = 0.0238 per Å. Each element's sum is over its atoms in the calculated cell of 40, and holds their phases and thermal factors.

| Element | f (electrons) | Sum, real part | Imaginary part |
| --- | --- | --- | --- |
| Rb | 36.73 | −1.037 | 1.909 |
| Yb | 69.67 | 1.307 | −2.373 |
| Au | 78.72 | 3.214 | −5.854 |

Adding f times each sum gives |F| = 634.8 electrons. The line's strength is |F|² times the number of equivalent reflections, 2, times the Lorentz and polarisation factor (1 + cos²2θ)/(sin²θ·cos θ) = 1480.2. Neutrons have the same form without the factor 1 + cos²2θ.

### Lines

From 2θ = 3.1° to 70°, 143 distinct reflections reach 1% of the strongest for X-rays or for neutrons. Reflections that overlap are listed apart.

| h k l | d (Å) | 2θ (°) | Equivalents | X-ray F (electrons) | X-ray strength (strongest = 100) | Neutron F (fm) | Neutron strength (strongest = 100) |
| --- | --- | --- | --- | --- | --- | --- | --- |
| 0 0 3 | 20.9773 | 4.21 | 2 | 634.8 | 100.0 | 69.2 | 100.0 |
| 0 0 4 | 15.7330 | 5.61 | 2 | 378.3 | 19.9 | 42.1 | 20.8 |
| 0 0 5 | 12.5864 | 7.02 | 2 | 670.3 | 40.0 | 77.4 | 45.1 |
| 0 0 6 | 10.4887 | 8.42 | 2 | 177.2 | 1.9 | 22.3 | 2.6 |
| 0 0 8 | 7.8665 | 11.24 | 2 | 174.7 | 1.1 | 16.1 | 0.8 |
| 0 0 10 | 6.2932 | 14.06 | 2 | 257.1 | 1.4 | 26.1 | 1.3 |
| 0 0 11 | 5.7211 | 15.48 | 2 | 443.8 | 3.5 | 43.4 | 2.9 |
| 1 0 0 | 4.0744 | 21.80 | 2 | 187.9 | 0.3 | 39.3 | 1.2 |
| 0 1 10 | 3.4096 | 26.11 | 2 | 322.7 | 0.6 | 47.4 | 1.3 |
| 0 0 21 | 2.9968 | 29.79 | 2 | 850.2 | 3.3 | 71.1 | 2.2 |
| −1 1 15 | 2.9313 | 30.47 | 2 | 341.6 | 0.5 | 55.3 | 1.3 |
| 1 −1 15 | 2.9144 | 30.65 | 2 | 308.7 | 0.4 | 50.6 | 1.1 |
| 0 1 15 | 2.9128 | 30.67 | 2 | 349.0 | 0.5 | 56.5 | 1.3 |
| 0 0 22 | 2.8605 | 31.24 | 2 | 548.7 | 1.3 | 49.8 | 1.0 |
| 1 0 −16 | 2.8483 | 31.38 | 2 | 768.0 | 2.4 | 127.1 | 6.5 |
| 0 1 −16 | 2.8404 | 31.47 | 2 | 676.3 | 1.9 | 112.2 | 5.0 |
| −1 1 16 | 2.8379 | 31.50 | 2 | 487.7 | 1.0 | 81.1 | 2.6 |
| 1 −1 16 | 2.8216 | 31.69 | 2 | 564.8 | 1.3 | 93.7 | 3.4 |
| 0 1 16 | 2.8200 | 31.70 | 2 | 685.3 | 1.9 | 112.7 | 5.0 |
| 1 0 16 | 2.8116 | 31.80 | 2 | 1014.0 | 4.1 | 167.2 | 10.9 |
| 1 0 −17 | 2.7577 | 32.44 | 2 | 873.2 | 2.9 | 143.3 | 7.7 |
| 0 1 −17 | 2.7500 | 32.53 | 2 | 687.6 | 1.8 | 109.9 | 4.5 |
| −1 1 17 | 2.7477 | 32.56 | 2 | 1066.6 | 4.3 | 174.1 | 11.3 |
| 0 0 23 | 2.7362 | 32.70 | 2 | 537.0 | 1.1 | 51.7 | 1.0 |
| 1 −1 17 | 2.7319 | 32.75 | 2 | 913.6 | 3.1 | 149.3 | 8.2 |
| 0 1 17 | 2.7304 | 32.77 | 2 | 955.5 | 3.4 | 155.3 | 8.9 |
| 1 0 17 | 2.7223 | 32.87 | 2 | 362.5 | 0.5 | 57.2 | 1.2 |
| 0 1 −18 | 2.6630 | 33.63 | 2 | 618.7 | 1.4 | 101.7 | 3.6 |
| 1 −1 18 | 2.6457 | 33.85 | 2 | 378.2 | 0.5 | 60.2 | 1.3 |
| 0 1 18 | 2.6442 | 33.87 | 2 | 345.0 | 0.4 | 56.2 | 1.1 |
| 1 0 18 | 2.6364 | 33.98 | 2 | 375.7 | 0.5 | 61.7 | 1.3 |
| 0 1 −19 | 2.5795 | 34.75 | 2 | 639.0 | 1.3 | 103.2 | 3.5 |
| 1 −1 19 | 2.5628 | 34.98 | 2 | 547.8 | 1.0 | 85.0 | 2.4 |
| 1 0 19 | 2.5539 | 35.11 | 2 | 628.0 | 1.3 | 99.5 | 3.2 |
| 1 0 −20 | 2.5062 | 35.80 | 2 | 396.4 | 0.5 | 58.1 | 1.1 |
| 1 0 −21 | 2.4292 | 36.98 | 2 | 751.1 | 1.6 | 109.8 | 3.6 |
| −1 1 21 | 2.4207 | 37.11 | 2 | 529.6 | 0.8 | 74.2 | 1.6 |
| 0 1 21 | 2.4061 | 37.34 | 2 | 778.0 | 1.7 | 110.6 | 3.5 |
| 1 0 21 | 2.3993 | 37.45 | 2 | 640.5 | 1.1 | 89.2 | 2.3 |
| 1 0 −22 | 2.3556 | 38.17 | 2 | 457.2 | 0.6 | 60.7 | 1.0 |
| 1 1 0 | 2.3528 | 38.22 | 2 | 1868.0 | 9.3 | 273.8 | 20.8 |
| 1 −2 0 | 2.3526 | 38.22 | 2 | 1463.2 | 5.7 | 210.4 | 12.3 |
| 1 1 −1 | 2.3522 | 38.23 | 2 | 916.6 | 2.2 | 132.3 | 4.9 |
| 2 −1 0 | 2.3520 | 38.23 | 2 | 1023.1 | 2.8 | 142.2 | 5.6 |
| −2 1 1 | 2.3514 | 38.25 | 2 | 1524.0 | 6.2 | 221.8 | 13.6 |
| 1 −2 1 | 2.3511 | 38.25 | 2 | 1584.1 | 6.7 | 228.9 | 14.5 |
| −1 2 1 | 2.3509 | 38.25 | 2 | 782.8 | 1.6 | 114.8 | 3.7 |
| 1 1 1 | 2.3501 | 38.27 | 2 | 600.0 | 1.0 | 83.8 | 1.9 |
| 2 −1 1 | 2.3495 | 38.28 | 2 | 1291.1 | 4.4 | 187.5 | 9.7 |
| 0 1 −22 | 2.3493 | 38.28 | 2 | 752.3 | 1.5 | 97.8 | 2.6 |
| 1 1 −2 | 2.3483 | 38.30 | 2 | 640.3 | 1.1 | 87.6 | 2.1 |
| −1 1 22 | 2.3475 | 38.31 | 2 | 768.7 | 1.6 | 104.7 | 3.0 |
| −2 1 2 | 2.3474 | 38.31 | 2 | 462.0 | 0.6 | 65.4 | 1.2 |
| 1 −2 2 | 2.3462 | 38.33 | 2 | 433.2 | 0.5 | 63.4 | 1.1 |
| 1 1 2 | 2.3442 | 38.37 | 2 | 575.9 | 0.9 | 78.8 | 1.7 |
| 2 −1 2 | 2.3436 | 38.38 | 2 | 677.0 | 1.2 | 97.3 | 2.6 |
| 1 1 −3 | 2.3411 | 38.42 | 2 | 770.0 | 1.6 | 105.9 | 3.1 |
| −2 1 3 | 2.3402 | 38.44 | 2 | 506.2 | 0.7 | 70.1 | 1.4 |
| −1 2 3 | 2.3378 | 38.48 | 2 | 488.9 | 0.6 | 63.9 | 1.1 |
| 1 −1 22 | 2.3348 | 38.53 | 2 | 844.7 | 1.9 | 115.0 | 3.6 |
| 0 1 22 | 2.3335 | 38.55 | 2 | 547.1 | 0.8 | 69.9 | 1.3 |
| 1 0 22 | 2.3270 | 38.66 | 2 | 499.8 | 0.7 | 63.8 | 1.1 |
| −1 2 4 | 2.3265 | 38.67 | 2 | 565.1 | 0.8 | 78.9 | 1.7 |
| 1 −2 5 | 2.3129 | 38.91 | 2 | 617.4 | 1.0 | 84.0 | 1.9 |
| 1 1 5 | 2.3079 | 39.00 | 2 | 496.0 | 0.6 | 66.3 | 1.2 |
| 1 1 21 | 1.8402 | 49.49 | 2 | 896.6 | 1.2 | 90.6 | 1.4 |
| 0 2 15 | 1.8278 | 49.85 | 2 | 517.8 | 0.4 | 96.7 | 1.6 |
| −2 1 22 | 1.8265 | 49.89 | 2 | 930.7 | 1.3 | 100.1 | 1.7 |
| 2 0 −16 | 1.8186 | 50.12 | 2 | 413.7 | 0.2 | 76.5 | 1.0 |
| 1 −2 22 | 1.8178 | 50.14 | 2 | 740.8 | 0.8 | 78.3 | 1.1 |
| −1 2 22 | 1.8163 | 50.19 | 2 | 761.1 | 0.8 | 82.9 | 1.2 |
| −2 2 16 | 1.8132 | 50.28 | 2 | 820.0 | 1.0 | 153.6 | 4.1 |
| 2 −1 22 | 1.8072 | 50.46 | 2 | 848.8 | 1.0 | 92.5 | 1.5 |
| 2 −2 16 | 1.8046 | 50.54 | 2 | 631.7 | 0.6 | 118.0 | 2.4 |
| 0 2 16 | 1.8040 | 50.55 | 2 | 576.0 | 0.5 | 107.9 | 2.0 |
| 2 0 16 | 1.7994 | 50.69 | 2 | 787.9 | 0.9 | 146.9 | 3.7 |
| 2 0 −17 | 1.7946 | 50.84 | 2 | 924.8 | 1.2 | 172.9 | 5.1 |
| 0 2 −17 | 1.7906 | 50.96 | 2 | 947.8 | 1.3 | 176.8 | 5.3 |
| 2 −2 17 | 1.7804 | 51.27 | 2 | 773.2 | 0.8 | 144.2 | 3.5 |
| 0 2 17 | 1.7797 | 51.29 | 2 | 607.2 | 0.5 | 108.8 | 2.0 |
| 1 0 32 | 1.7622 | 51.84 | 2 | 363.3 | 0.2 | 80.3 | 1.1 |
| 0 0 36 | 1.7481 | 52.29 | 2 | 475.7 | 0.3 | 79.6 | 1.0 |
| −2 2 19 | 1.7397 | 52.56 | 2 | 513.8 | 0.3 | 87.4 | 1.2 |
| 1 0 −33 | 1.7359 | 52.69 | 2 | 370.0 | 0.2 | 90.6 | 1.3 |
| −1 1 33 | 1.7310 | 52.85 | 2 | 411.9 | 0.2 | 104.5 | 1.7 |
| 2 0 19 | 1.7253 | 53.04 | 2 | 506.7 | 0.3 | 85.3 | 1.1 |
| 1 −1 33 | 1.7234 | 53.10 | 2 | 337.2 | 0.1 | 83.8 | 1.1 |
| 0 1 33 | 1.7225 | 53.13 | 2 | 392.9 | 0.2 | 101.8 | 1.6 |
| 0 0 37 | 1.7009 | 53.86 | 2 | 736.9 | 0.7 | 115.6 | 2.1 |
| 0 1 −34 | 1.6899 | 54.24 | 2 | 289.1 | 0.1 | 81.4 | 1.0 |
| 2 −2 21 | 1.6802 | 54.58 | 2 | 636.4 | 0.5 | 98.5 | 1.5 |
| 2 0 −22 | 1.6697 | 54.95 | 2 | 578.8 | 0.4 | 91.4 | 1.2 |
| 0 2 −22 | 1.6653 | 55.10 | 2 | 728.3 | 0.6 | 111.2 | 1.8 |
| −2 2 22 | 1.6639 | 55.16 | 2 | 545.5 | 0.3 | 84.9 | 1.1 |
| 0 0 38 | 1.6561 | 55.44 | 2 | 674.5 | 0.5 | 100.9 | 1.5 |
| 0 2 22 | 1.6540 | 55.51 | 2 | 587.3 | 0.4 | 86.8 | 1.1 |
| 2 0 22 | 1.6493 | 55.69 | 2 | 561.8 | 0.4 | 86.1 | 1.1 |
| 0 0 39 | 1.6136 | 57.03 | 2 | 1100.7 | 1.3 | 158.3 | 3.5 |
| 1 −2 33 | 1.4820 | 62.63 | 2 | 347.0 | 0.1 | 94.1 | 1.1 |
| 2 −1 33 | 1.4735 | 63.04 | 2 | 423.9 | 0.2 | 105.7 | 1.3 |
| 1 1 33 | 1.4731 | 63.05 | 2 | 408.9 | 0.1 | 95.5 | 1.1 |
| 1 1 −34 | 1.4630 | 63.54 | 2 | 446.0 | 0.2 | 101.4 | 1.2 |
| 1 2 15 | 1.4411 | 64.62 | 2 | 527.3 | 0.2 | 107.9 | 1.4 |
| 2 1 −16 | 1.4403 | 64.66 | 2 | 466.7 | 0.2 | 95.9 | 1.1 |
| −3 2 16 | 1.4384 | 64.76 | 2 | 679.3 | 0.4 | 138.5 | 2.2 |
| 1 −3 16 | 1.4358 | 64.89 | 2 | 486.4 | 0.2 | 99.5 | 1.1 |
| −2 3 16 | 1.4348 | 64.94 | 2 | 712.4 | 0.4 | 143.7 | 2.4 |
| 2 −3 16 | 1.4332 | 65.02 | 2 | 567.2 | 0.3 | 116.4 | 1.6 |
| −1 3 16 | 1.4326 | 65.05 | 2 | 827.5 | 0.6 | 167.8 | 3.2 |
| 0 0 44 | 1.4303 | 65.17 | 2 | 657.9 | 0.3 | 121.7 | 1.7 |
| 3 −2 16 | 1.4293 | 65.22 | 2 | 707.0 | 0.4 | 144.7 | 2.4 |
| 2 1 16 | 1.4281 | 65.29 | 2 | 806.1 | 0.5 | 162.7 | 3.0 |
| 3 −1 16 | 1.4281 | 65.29 | 2 | 472.3 | 0.2 | 96.1 | 1.1 |
| −3 1 17 | 1.4278 | 65.30 | 2 | 593.9 | 0.3 | 119.6 | 1.6 |
| 1 2 −17 | 1.4274 | 65.32 | 2 | 712.8 | 0.4 | 144.2 | 2.4 |
| 1 −3 17 | 1.4237 | 65.51 | 2 | 503.5 | 0.2 | 103.2 | 1.2 |
| −2 3 17 | 1.4227 | 65.56 | 2 | 515.5 | 0.2 | 103.4 | 1.2 |
| 1 2 17 | 1.4169 | 65.86 | 2 | 547.5 | 0.2 | 107.5 | 1.3 |
| 2 1 −18 | 1.4160 | 65.91 | 2 | 554.8 | 0.2 | 109.7 | 1.4 |
| 3 −1 17 | 1.4157 | 65.93 | 2 | 673.2 | 0.4 | 134.4 | 2.0 |
| 1 2 −18 | 1.4150 | 65.97 | 2 | 469.3 | 0.2 | 94.5 | 1.0 |
| 1 −3 18 | 1.4112 | 66.16 | 2 | 475.4 | 0.2 | 94.4 | 1.0 |
| 2 0 −33 | 1.4013 | 66.69 | 2 | 375.9 | 0.1 | 99.3 | 1.1 |
| 1 1 37 | 1.3708 | 68.38 | 2 | 890.4 | 0.6 | 148.0 | 2.4 |
| −2 3 21 | 1.3707 | 68.39 | 2 | 639.5 | 0.3 | 105.4 | 1.2 |
| −1 3 21 | 1.3681 | 68.53 | 2 | 633.2 | 0.3 | 106.4 | 1.2 |
| 3 −2 21 | 1.3644 | 68.74 | 2 | 630.2 | 0.3 | 109.7 | 1.3 |
| 2 1 21 | 1.3629 | 68.83 | 2 | 650.9 | 0.3 | 106.8 | 1.2 |
| −3 1 22 | 1.3627 | 68.84 | 2 | 646.7 | 0.3 | 108.4 | 1.3 |
| 1 2 −22 | 1.3621 | 68.88 | 2 | 674.0 | 0.3 | 112.5 | 1.3 |
| 1 1 −38 | 1.3617 | 68.90 | 2 | 645.0 | 0.3 | 106.3 | 1.2 |
| −2 1 38 | 1.3611 | 68.94 | 2 | 1137.6 | 0.9 | 183.3 | 3.6 |
| 0 3 0 | 1.3585 | 69.09 | 2 | 1275.8 | 1.2 | 223.3 | 5.3 |
| 0 3 −1 | 1.3584 | 69.09 | 2 | 1073.9 | 0.8 | 185.5 | 3.7 |
| 3 0 −1 | 1.3582 | 69.10 | 2 | 1457.2 | 1.5 | 254.7 | 6.9 |
| 3 0 0 | 1.3581 | 69.11 | 2 | 773.2 | 0.4 | 132.4 | 1.9 |
| 3 −3 0 | 1.3580 | 69.11 | 2 | 1267.8 | 1.1 | 222.6 | 5.3 |
| −3 3 1 | 1.3579 | 69.12 | 2 | 800.1 | 0.5 | 136.5 | 2.0 |
| 3 −3 1 | 1.3576 | 69.14 | 2 | 731.0 | 0.4 | 128.3 | 1.7 |
| 1 −2 38 | 1.3547 | 69.30 | 2 | 938.2 | 0.6 | 153.5 | 2.5 |
| −1 2 38 | 1.3537 | 69.37 | 2 | 1046.4 | 0.8 | 165.8 | 2.9 |
| 2 −1 38 | 1.3473 | 69.75 | 2 | 1192.4 | 1.0 | 191.0 | 3.8 |
| 1 1 38 | 1.3469 | 69.77 | 2 | 786.5 | 0.4 | 125.4 | 1.6 |

## Limits

As a test, six supercells were drawn from the harmonic phonons' own distribution of displacements, with zero-point motion. This is the rms force that the harmonic constants miss in them, as a share of the whole, at the first of 100, 300 and 600 K where it passes 40%. The test's supercell is smaller than the phonons', and has harmonic constants of its own. A large share need not shift an element's mean frequency much.

| T (K) | All atoms of S27 | Rb | Yb | Au |
| --- | --- | --- | --- | --- |
| 600 | 55% | 42% | 39% | 59% |

Texture, absorption, anomalous scattering and diffuse scattering are left out. The peaks' angles have no error bar, since the learned potential's relaxed structure is too far from DFT's for their lines to be compared. For these phonons DFT's structure of S27 was relaxed afresh in the learned potential, which changed it by −0.1% in volume and up to 0.79 Å in an atom's place. Only the thermal motion and expansion come from the result, which can differ from the search's structure too. With the force constants interpolated between the supercell's own wave vectors, S27 has imaginary modes down to 0.02i THz, which are left out of any sum that meets them. They may be artefacts of that interpolation. In S27 55% of the rms force at 600 K isn't harmonic, so its values at that temperature and above are rough. No separate long-range electric term is added to the phonons, so the splitting of longitudinal from transverse optical modes is missing at Γ and rough near it.


The expansion behind the warm cell proved to hang on the size of the strains used to find it, so that cell and its lines' angles
  are rough.

Further known sources of error: an incomplete relaxation.